# The orderings of Rb2Sr2AsN on framework F2

The nominal charges in Rb2Sr2AsN are Rb +1, Sr +2, As -3 and N -3. This lists ways in which its elements can be arranged on one framework, each relaxed, atoms and cell together. These energies come from a learned interatomic potential, not from DFT, and are for static structures at zero pressure.

Framework F2 was taken from state S11. In its cell of 48 atoms, Rb and Sr share sites, which gives 601080390 arrangements. With the shared sites taken as alike it has space group P1, and 1 symmetry operations map the cell on itself. 733 distinct ones were relaxed. A lattice cluster expansion proposed most of them, by importance sampling, but every energy is the potential's own. In 391 the atoms left the framework as they relaxed.

The mean cell, in Å and degrees: a 7.707, b 15.275, c 16.101, α 83.5, β 83.7, γ 90.1
Its other atoms, in fractional coordinates:
As 0.014 0.997 0.720
As 0.365 0.978 0.276
As 0.526 0.765 0.720
As 0.833 0.209 0.278
As 0.003 0.521 0.728
As 0.371 0.460 0.287
As 0.513 0.274 0.717
As 0.849 0.703 0.278
N 0.536 0.026 0.589
N 0.852 0.945 0.412
N 0.255 0.687 0.448
N 0.371 0.722 0.432
N 0.520 0.534 0.594
N 0.810 0.439 0.418
N 0.121 0.697 0.496
N 0.289 0.194 0.439
The shared sites:
1 0.397 0.975 0.089
2 0.489 0.984 0.771
3 0.816 0.469 0.251
4 0.951 0.775 0.781
5 0.399 0.202 0.248
6 0.430 0.732 0.913
7 0.847 0.000 0.239
8 0.951 0.011 0.910
9 0.788 0.917 0.581
10 0.086 0.830 0.372
11 0.298 0.146 0.605
12 0.582 0.069 0.422
13 0.771 0.142 0.625
14 0.076 0.074 0.399
15 0.311 0.903 0.597
16 0.607 0.836 0.379
17 0.393 0.460 0.097
18 0.550 0.518 0.752
19 0.925 0.250 0.090
20 0.978 0.280 0.791
21 0.400 0.694 0.237
22 0.453 0.241 0.909
23 0.920 0.748 0.091
24 0.969 0.516 0.918
25 0.776 0.418 0.587
26 0.074 0.318 0.391
27 0.299 0.651 0.619
28 0.558 0.565 0.426
29 0.801 0.664 0.582
30 0.057 0.561 0.394
31 0.285 0.415 0.611
32 0.574 0.318 0.410

Each line gives the elements on the shared sites in that order, the space group before relaxing if it isn't P1, the number of arrangements that symmetry makes the same as this one, the relaxed volume in Å³/atom, and the energy in meV per atom above the lowest state of Rb2Sr2AsN that the search found. These are the 100 lowest of the 733, in no order.

Rb Rb Rb Rb Rb Rb Rb Rb Sr Sr Sr Sr Sr Sr Sr Sr Rb Sr Rb Rb Rb Rb Rb Rb Sr Sr Sr Sr Sr Sr Rb Sr, ×1, 38.79, +21.3
Rb Rb Sr Rb Rb Rb Sr Rb Sr Sr Sr Sr Rb Sr Sr Sr Rb Rb Rb Rb Rb Rb Rb Rb Sr Sr Sr Sr Sr Sr Rb Sr, ×1, 39.13, +39.8
Rb Rb Sr Rb Sr Rb Rb Rb Sr Sr Sr Sr Sr Sr Rb Sr Rb Rb Rb Rb Rb Rb Rb Rb Sr Sr Sr Sr Sr Sr Sr Rb, ×1, 39.80, +38.8
Rb Sr Rb Rb Rb Rb Rb Rb Sr Sr Sr Sr Sr Sr Sr Sr Rb Sr Rb Rb Rb Rb Rb Rb Sr Sr Sr Sr Sr Rb Rb Sr, ×1, 38.55, +28.3
Rb Sr Sr Rb Rb Rb Rb Rb Sr Sr Sr Sr Sr Sr Sr Rb Rb Rb Rb Rb Rb Rb Rb Rb Sr Sr Sr Sr Sr Sr Rb Sr, ×1, 38.57, +28.7
Rb Sr Rb Rb Sr Rb Rb Rb Sr Sr Sr Sr Sr Sr Sr Sr Rb Rb Rb Rb Rb Rb Rb Rb Sr Sr Sr Sr Rb Rb Sr Sr, ×1, 37.97, +28.1, left the framework
Rb Sr Rb Rb Rb Rb Rb Rb Sr Sr Sr Sr Sr Sr Sr Sr Rb Rb Rb Rb Rb Rb Rb Rb Sr Sr Sr Sr Rb Sr Sr Sr, ×1, 38.67, +30.2
Rb Rb Sr Rb Rb Rb Rb Rb Sr Sr Sr Sr Sr Sr Sr Rb Rb Rb Rb Rb Rb Rb Rb Rb Sr Sr Sr Sr Sr Sr Sr Sr, ×1, 39.39, +37.3
Rb Rb Rb Rb Sr Rb Rb Rb Sr Sr Sr Sr Sr Sr Sr Sr Rb Rb Rb Rb Rb Rb Rb Rb Sr Sr Sr Sr Rb Sr Sr Sr, ×1, 39.39, +28.5
Rb Sr Sr Rb Rb Rb Rb Rb Sr Sr Sr Sr Rb Sr Rb Sr Rb Rb Rb Rb Rb Rb Rb Rb Sr Sr Sr Sr Sr Sr Sr Sr, ×1, 39.08, +32.8
Rb Rb Rb Rb Rb Rb Rb Rb Sr Sr Sr Sr Rb Sr Sr Sr Rb Rb Rb Sr Rb Rb Rb Rb Sr Sr Sr Sr Sr Sr Sr Sr, ×1, 38.69, +35.0, left the framework
Rb Rb Rb Rb Rb Rb Rb Rb Sr Sr Sr Sr Sr Sr Sr Sr Rb Sr Rb Rb Rb Rb Rb Rb Sr Sr Sr Sr Sr Rb Sr Sr, ×1, 39.15, +41.8
Rb Rb Sr Rb Rb Rb Sr Rb Sr Sr Sr Sr Rb Sr Sr Sr Rb Rb Rb Rb Rb Rb Rb Rb Sr Sr Sr Sr Sr Rb Sr Sr, ×1, 39.29, +41.5
Rb Sr Rb Rb Sr Rb Rb Rb Sr Sr Sr Sr Rb Rb Sr Sr Rb Rb Rb Rb Rb Rb Rb Rb Sr Sr Sr Sr Sr Sr Sr Sr, ×1, 39.11, +40.8
Rb Rb Rb Rb Rb Rb Rb Rb Sr Sr Sr Sr Sr Sr Sr Sr Rb Rb Rb Rb Sr Rb Rb Rb Sr Sr Sr Sr Sr Sr Rb Sr, ×1, 39.05, +30.9
Rb Rb Rb Rb Rb Rb Rb Rb Sr Sr Sr Sr Sr Rb Sr Sr Rb Sr Rb Rb Sr Rb Rb Rb Sr Sr Sr Sr Sr Sr Sr Rb, ×1, 39.36, +41.5
Rb Rb Rb Rb Rb Rb Sr Rb Sr Sr Sr Sr Rb Sr Sr Sr Rb Rb Rb Rb Rb Rb Rb Rb Sr Sr Sr Sr Sr Sr Sr Sr, ×1, 39.19, +21.3
Rb Rb Rb Rb Rb Sr Rb Rb Sr Sr Sr Sr Sr Sr Rb Sr Rb Rb Rb Rb Rb Rb Rb Rb Sr Sr Sr Sr Sr Sr Sr Sr, ×1, 38.62, +40.6
Rb Rb Rb Rb Sr Rb Rb Rb Sr Sr Sr Sr Sr Rb Rb Sr Rb Sr Rb Rb Rb Rb Rb Rb Sr Sr Sr Sr Sr Sr Sr Sr, ×1, 39.51, +36.8
Rb Rb Rb Rb Sr Rb Rb Rb Sr Sr Sr Sr Sr Sr Sr Rb Rb Rb Rb Rb Rb Rb Rb Rb Sr Sr Sr Sr Sr Sr Sr Sr, ×1, 39.45, +37.1
Rb Rb Sr Rb Sr Rb Rb Rb Sr Sr Sr Sr Sr Sr Sr Sr Rb Rb Rb Rb Rb Rb Rb Rb Sr Sr Sr Sr Rb Rb Sr Sr, ×1, 39.60, +38.8
Rb Rb Rb Rb Rb Rb Rb Rb Sr Sr Sr Sr Sr Sr Sr Sr Rb Sr Rb Rb Rb Rb Rb Rb Sr Sr Sr Rb Sr Sr Sr Sr, ×1, 38.94, +40.1
Rb Rb Sr Rb Rb Rb Rb Rb Sr Sr Sr Sr Sr Sr Sr Sr Rb Rb Rb Rb Rb Rb Rb Rb Sr Sr Sr Sr Rb Sr Sr Sr, ×1, 39.19, +29.2
Rb Rb Rb Rb Rb Rb Rb Rb Sr Sr Sr Sr Sr Sr Sr Sr Rb Rb Sr Rb Rb Rb Rb Rb Sr Sr Sr Sr Sr Sr Rb Sr, ×1, 38.62, +41.5
Rb Sr Sr Rb Rb Rb Rb Rb Sr Sr Sr Sr Sr Sr Sr Sr Rb Rb Rb Rb Rb Rb Rb Rb Sr Sr Sr Sr Rb Rb Sr Sr, ×1, 38.75, +35.3
Rb Sr Rb Rb Rb Rb Rb Rb Sr Sr Sr Sr Sr Sr Sr Rb Rb Rb Rb Rb Rb Rb Rb Rb Sr Sr Sr Sr Sr Sr Sr Sr, ×1, 38.58, +35.8
Rb Sr Rb Rb Rb Rb Sr Rb Sr Sr Sr Sr Rb Sr Sr Sr Rb Rb Rb Rb Rb Rb Rb Rb Sr Sr Sr Sr Sr Rb Sr Sr, ×1, 38.76, +18.9, left the framework
Rb Rb Rb Sr Rb Rb Rb Rb Sr Sr Sr Sr Sr Sr Rb Sr Rb Rb Rb Rb Rb Rb Rb Rb Sr Sr Sr Sr Sr Sr Sr Sr, ×1, 38.95, +32.8
Rb Rb Rb Rb Rb Rb Sr Rb Sr Sr Sr Sr Sr Rb Sr Sr Rb Sr Rb Rb Rb Rb Rb Rb Sr Sr Sr Sr Sr Sr Rb Sr, ×1, 39.33, +39.0
Rb Rb Rb Rb Rb Rb Sr Rb Sr Sr Sr Sr Sr Sr Sr Sr Rb Rb Rb Rb Rb Rb Rb Rb Sr Sr Sr Sr Sr Sr Sr Rb, ×1, 39.59, +36.5
Sr Rb Rb Rb Rb Rb Rb Rb Sr Sr Sr Sr Rb Sr Sr Sr Rb Rb Rb Rb Rb Rb Rb Rb Sr Sr Sr Sr Sr Sr Sr Sr, ×1, 38.70, +41.7
Rb Sr Rb Rb Rb Rb Rb Rb Sr Sr Sr Sr Sr Sr Rb Sr Rb Rb Rb Rb Rb Rb Rb Rb Sr Sr Sr Sr Sr Sr Sr Sr, ×1, 38.83, +17.1
Rb Rb Sr Rb Rb Rb Rb Rb Sr Sr Sr Sr Rb Sr Sr Sr Rb Sr Rb Rb Rb Rb Rb Rb Sr Sr Sr Sr Sr Rb Sr Sr, ×1, 38.52, +34.8
Rb Rb Rb Rb Rb Rb Sr Rb Sr Sr Sr Sr Sr Sr Sr Sr Rb Rb Rb Rb Rb Rb Rb Rb Sr Sr Sr Sr Sr Rb Sr Sr, ×1, 38.92, +16.0
Rb Rb Sr Rb Rb Rb Rb Rb Sr Sr Sr Sr Sr Rb Sr Sr Rb Rb Rb Rb Rb Rb Rb Rb Sr Sr Sr Sr Sr Sr Sr Sr, ×1, 39.03, +21.9
Rb Sr Sr Rb Rb Rb Rb Rb Sr Sr Sr Sr Rb Sr Sr Sr Rb Rb Rb Rb Rb Rb Rb Rb Sr Sr Sr Sr Rb Sr Sr Sr, ×1, 38.67, +32.1
Rb Rb Rb Rb Sr Rb Rb Rb Sr Sr Sr Sr Sr Sr Rb Sr Rb Rb Rb Rb Rb Rb Rb Rb Sr Sr Sr Sr Sr Sr Sr Sr, ×1, 39.17, +19.2
Rb Rb Rb Rb Rb Rb Rb Rb Sr Sr Sr Sr Sr Sr Sr Sr Rb Rb Rb Rb Rb Rb Sr Rb Sr Sr Sr Sr Sr Sr Rb Sr, ×1, 38.67, +40.8
Rb Rb Sr Rb Rb Rb Rb Rb Sr Sr Sr Sr Rb Sr Sr Sr Rb Sr Rb Rb Rb Rb Rb Rb Sr Sr Sr Sr Sr Sr Rb Sr, ×1, 38.90, +33.0
Rb Rb Rb Rb Rb Rb Rb Rb Sr Sr Sr Sr Rb Sr Sr Sr Rb Rb Sr Rb Rb Rb Rb Rb Sr Sr Sr Sr Sr Sr Sr Sr, ×1, 38.66, +40.8
Rb Rb Rb Rb Rb Rb Rb Rb Sr Sr Sr Sr Rb Sr Sr Sr Rb Rb Rb Rb Sr Rb Rb Rb Sr Sr Sr Sr Sr Sr Sr Sr, ×1, 39.19, +29.2
Rb Rb Rb Rb Rb Rb Sr Rb Sr Sr Sr Sr Sr Sr Sr Sr Rb Rb Rb Rb Rb Rb Rb Rb Sr Sr Sr Sr Sr Sr Rb Sr, ×1, 39.23, +22.6
Rb Sr Rb Rb Rb Rb Rb Rb Sr Sr Sr Sr Sr Sr Sr Sr Rb Rb Rb Rb Rb Rb Rb Rb Sr Sr Rb Sr Sr Sr Sr Sr, ×1, 38.67, +40.6
Rb Rb Rb Rb Rb Rb Rb Rb Sr Sr Sr Sr Sr Sr Sr Sr Rb Rb Rb Sr Rb Rb Rb Rb Sr Sr Sr Sr Sr Sr Rb Sr, ×1, 38.96, +34.5
Rb Rb Rb Rb Sr Rb Rb Rb Sr Sr Sr Sr Rb Sr Sr Sr Rb Sr Rb Rb Rb Rb Rb Rb Sr Sr Sr Sr Sr Sr Rb Sr, ×1, 39.02, +31.8
Rb Rb Rb Rb Rb Rb Rb Rb Sr Sr Sr Sr Sr Sr Sr Sr Rb Sr Rb Rb Rb Rb Rb Rb Sr Sr Sr Sr Sr Sr Sr Rb, ×1, 39.02, +29.9
Rb Sr Rb Rb Rb Rb Sr Rb Sr Sr Sr Sr Sr Sr Rb Sr Rb Rb Rb Rb Rb Rb Rb Rb Sr Sr Rb Sr Sr Sr Sr Sr, ×1, 39.17, +41.6
Rb Rb Sr Rb Rb Rb Rb Rb Sr Sr Sr Sr Sr Sr Rb Sr Rb Rb Rb Rb Rb Rb Rb Rb Sr Sr Sr Sr Sr Sr Sr Sr, ×1, 39.20, +21.2
Rb Rb Rb Rb Sr Rb Rb Rb Sr Sr Sr Sr Sr Rb Sr Sr Rb Rb Rb Rb Rb Rb Rb Rb Sr Sr Sr Sr Sr Sr Sr Sr, ×1, 39.55, +34.8
Rb Sr Rb Rb Rb Rb Rb Rb Sr Sr Sr Sr Sr Rb Sr Sr Rb Rb Rb Rb Rb Rb Rb Rb Sr Sr Sr Sr Sr Sr Sr Sr, ×1, 39.15, +31.5
Rb Rb Rb Rb Rb Rb Rb Rb Sr Sr Sr Sr Rb Sr Sr Sr Rb Sr Rb Rb Rb Rb Rb Rb Sr Sr Sr Sr Sr Sr Sr Sr, ×1, 38.85, +24.1
Rb Rb Rb Rb Rb Rb Rb Rb Sr Sr Sr Sr Sr Sr Sr Sr Rb Rb Rb Rb Sr Rb Rb Rb Sr Sr Sr Sr Rb Sr Sr Sr, ×1, 39.39, +37.2
Rb Rb Sr Rb Rb Rb Rb Rb Sr Sr Sr Sr Sr Sr Sr Sr Rb Rb Rb Rb Rb Rb Rb Rb Sr Sr Sr Sr Sr Sr Rb Sr, ×1, 38.97, +22.9
Rb Rb Rb Rb Rb Rb Sr Rb Sr Sr Sr Sr Sr Sr Sr Sr Rb Rb Rb Rb Rb Rb Rb Rb Rb Sr Sr Sr Sr Sr Sr Sr, ×1, 39.48, +40.3
Rb Sr Rb Rb Sr Rb Rb Rb Sr Sr Sr Sr Sr Sr Rb Sr Rb Rb Rb Rb Rb Rb Rb Rb Sr Sr Rb Sr Sr Sr Sr Sr, ×1, 39.27, +37.9
Rb Rb Sr Rb Rb Rb Sr Rb Sr Sr Sr Sr Sr Sr Rb Sr Rb Rb Rb Rb Rb Rb Rb Rb Sr Sr Sr Sr Sr Sr Rb Sr, ×1, 39.23, +38.2
Rb Rb Rb Rb Rb Rb Sr Rb Sr Sr Sr Sr Sr Sr Sr Sr Rb Rb Rb Rb Rb Rb Rb Rb Sr Sr Rb Sr Sr Sr Sr Sr, ×1, 39.34, +39.6
Rb Sr Rb Rb Rb Rb Rb Rb Sr Sr Sr Sr Sr Sr Sr Sr Rb Rb Rb Rb Rb Rb Rb Rb Sr Sr Sr Rb Sr Sr Sr Sr, ×1, 38.56, +40.1
Rb Rb Rb Rb Rb Rb Rb Rb Sr Sr Sr Sr Sr Sr Rb Sr Rb Rb Rb Sr Rb Rb Rb Rb Sr Sr Sr Sr Sr Sr Sr Sr, ×1, 38.85, +32.7
Rb Rb Rb Rb Rb Rb Sr Rb Sr Sr Sr Sr Sr Rb Sr Sr Rb Rb Rb Rb Rb Rb Rb Rb Sr Sr Sr Sr Sr Sr Sr Sr, ×1, 39.39, +32.5
Rb Sr Rb Rb Rb Rb Sr Rb Sr Sr Sr Sr Rb Sr Sr Sr Rb Rb Rb Rb Rb Rb Rb Rb Sr Sr Sr Sr Rb Sr Sr Sr, ×1, 39.02, +37.6
Rb Rb Rb Rb Rb Rb Rb Rb Sr Sr Sr Sr Sr Sr Sr Rb Rb Sr Rb Rb Rb Rb Rb Rb Sr Sr Sr Sr Sr Sr Sr Sr, ×1, 39.08, +40.4
Rb Rb Sr Rb Rb Rb Rb Rb Sr Sr Sr Sr Sr Sr Sr Sr Rb Rb Rb Rb Rb Rb Rb Rb Sr Sr Sr Sr Sr Rb Sr Sr, ×1, 38.85, +22.0
Rb Rb Sr Rb Rb Rb Rb Rb Sr Sr Sr Sr Sr Sr Sr Sr Rb Rb Rb Rb Rb Rb Rb Rb Sr Sr Sr Rb Sr Sr Sr Sr, ×1, 39.02, +40.0
Rb Rb Rb Rb Rb Rb Rb Rb Sr Sr Sr Sr Sr Sr Sr Sr Rb Sr Rb Rb Rb Rb Rb Rb Sr Sr Sr Sr Rb Sr Sr Sr, ×1, 39.20, +29.0
Rb Rb Rb Rb Rb Rb Rb Rb Sr Sr Sr Sr Sr Sr Rb Sr Rb Rb Rb Rb Rb Rb Sr Rb Sr Sr Sr Sr Sr Sr Sr Sr, ×1, 38.68, +39.6
Rb Rb Rb Rb Rb Rb Rb Rb Sr Sr Sr Sr Sr Sr Sr Sr Rb Rb Rb Rb Rb Rb Rb Rb Sr Sr Sr Sr Sr Sr Sr Sr, ×1, 38.99, +13.2
Rb Rb Rb Rb Sr Rb Rb Rb Sr Sr Sr Sr Sr Sr Sr Sr Rb Rb Rb Rb Rb Rb Rb Rb Sr Sr Sr Sr Sr Rb Sr Sr, ×1, 39.33, +33.0
Rb Sr Rb Rb Rb Rb Rb Rb Sr Sr Sr Sr Rb Rb Sr Sr Rb Sr Rb Rb Rb Rb Rb Rb Sr Sr Sr Sr Sr Sr Sr Sr, ×1, 38.98, +37.7
Rb Sr Sr Rb Rb Rb Rb Rb Sr Sr Sr Sr Sr Rb Rb Sr Rb Rb Rb Rb Rb Rb Rb Rb Sr Sr Sr Sr Sr Sr Sr Sr, ×1, 39.48, +40.3
Rb Rb Rb Rb Rb Rb Sr Rb Sr Sr Sr Sr Sr Sr Rb Sr Rb Rb Rb Rb Rb Rb Rb Rb Sr Sr Sr Sr Sr Sr Sr Sr, ×1, 39.19, +21.5
Rb Sr Rb Rb Rb Rb Rb Rb Sr Sr Sr Sr Sr Sr Sr Sr Rb Rb Rb Rb Rb Rb Rb Rb Sr Sr Sr Sr Sr Rb Sr Sr, ×1, 38.51, +18.0, left the framework
Rb Rb Rb Rb Rb Rb Rb Rb Sr Sr Sr Sr Sr Sr Sr Sr Rb Rb Rb Rb Rb Rb Rb Sr Sr Sr Sr Sr Sr Sr Rb Sr, ×1, 38.66, +38.7
Rb Sr Rb Rb Sr Rb Rb Rb Sr Sr Sr Sr Sr Sr Sr Sr Rb Rb Rb Rb Rb Rb Rb Rb Sr Sr Sr Sr Sr Rb Rb Sr, ×1, 38.38, +21.2
Rb Sr Rb Rb Rb Rb Rb Rb Sr Sr Sr Sr Sr Sr Sr Sr Rb Rb Rb Rb Rb Rb Rb Rb Sr Sr Sr Sr Sr Sr Rb Sr, ×1, 38.50, +22.3
Rb Rb Rb Rb Sr Rb Rb Rb Sr Sr Sr Sr Sr Sr Sr Sr Rb Rb Rb Rb Rb Rb Rb Rb Sr Sr Sr Sr Sr Sr Rb Sr, ×1, 39.16, +22.5
Rb Sr Rb Rb Rb Rb Sr Rb Sr Sr Sr Sr Sr Sr Rb Sr Rb Rb Rb Rb Rb Rb Rb Rb Sr Sr Sr Sr Sr Sr Rb Sr, ×1, 39.09, +27.3
Rb Sr Rb Rb Sr Rb Rb Rb Sr Sr Sr Sr Rb Sr Sr Sr Rb Rb Rb Rb Rb Rb Rb Rb Sr Sr Sr Sr Sr Sr Sr Rb, ×1, 39.22, +41.6
Rb Sr Rb Rb Rb Rb Sr Rb Sr Sr Sr Sr Rb Sr Rb Sr Rb Rb Rb Rb Rb Rb Rb Rb Sr Sr Sr Sr Sr Sr Sr Sr, ×1, 39.05, +32.2
Rb Rb Rb Rb Rb Rb Sr Rb Sr Sr Sr Sr Sr Sr Sr Rb Rb Rb Rb Rb Rb Rb Rb Rb Sr Sr Sr Sr Sr Sr Sr Sr, ×1, 39.36, +36.6
Rb Rb Rb Rb Rb Rb Sr Rb Rb Sr Sr Sr Sr Sr Sr Sr Rb Rb Rb Rb Rb Rb Rb Rb Sr Sr Sr Sr Sr Sr Sr Sr, ×1, 39.10, +37.8
Rb Rb Rb Rb Rb Rb Rb Rb Sr Sr Sr Sr Sr Sr Sr Sr Rb Rb Rb Sr Rb Rb Rb Rb Sr Sr Sr Sr Rb Sr Sr Sr, ×1, 39.16, +40.6
Rb Rb Rb Rb Sr Rb Rb Rb Sr Sr Sr Sr Rb Sr Sr Sr Rb Rb Rb Rb Rb Rb Rb Rb Sr Sr Sr Sr Sr Sr Sr Sr, ×1, 39.21, +21.1
Rb Sr Rb Rb Rb Rb Rb Rb Sr Sr Sr Sr Rb Sr Sr Sr Rb Rb Rb Rb Rb Rb Rb Rb Sr Sr Sr Sr Sr Sr Sr Sr, ×1, 38.87, +18.1, left the framework
Rb Sr Rb Rb Rb Rb Sr Rb Sr Sr Sr Sr Sr Sr Sr Rb Rb Rb Rb Rb Rb Rb Rb Rb Sr Sr Sr Sr Sr Rb Sr Sr, ×1, 38.83, +32.0, left the framework
Rb Rb Rb Rb Rb Rb Rb Rb Sr Sr Sr Sr Sr Rb Sr Sr Rb Sr Rb Rb Rb Rb Rb Rb Sr Sr Sr Sr Sr Sr Sr Sr, ×1, 39.10, +26.6
Rb Rb Sr Rb Rb Rb Rb Rb Sr Sr Sr Sr Sr Sr Rb Sr Rb Sr Rb Rb Rb Rb Rb Rb Sr Sr Sr Sr Sr Sr Rb Sr, ×1, 38.93, +30.3
Rb Rb Rb Rb Sr Rb Rb Rb Sr Sr Sr Sr Sr Sr Sr Sr Rb Rb Rb Rb Rb Rb Rb Rb Sr Sr Sr Sr Sr Sr Sr Rb, ×1, 39.06, +22.7
Rb Rb Rb Rb Rb Rb Rb Rb Sr Sr Sr Sr Rb Sr Sr Sr Rb Sr Rb Sr Rb Rb Rb Rb Sr Sr Sr Sr Sr Sr Sr Rb, ×1, 39.43, +41.4, left the framework
Rb Rb Rb Rb Rb Rb Rb Rb Sr Sr Sr Sr Sr Sr Rb Sr Rb Rb Rb Rb Sr Rb Rb Rb Sr Sr Sr Sr Sr Sr Sr Sr, ×1, 39.21, +30.1
Rb Sr Rb Rb Rb Rb Rb Rb Sr Sr Sr Sr Sr Sr Rb Sr Rb Rb Rb Rb Sr Rb Rb Rb Sr Sr Sr Sr Sr Rb Sr Sr, ×1, 38.67, +39.3
Rb Rb Rb Sr Rb Rb Rb Rb Sr Sr Sr Sr Sr Sr Sr Sr Rb Rb Rb Rb Rb Rb Rb Rb Sr Sr Sr Sr Sr Sr Rb Sr, ×1, 39.04, +33.7
Rb Rb Sr Rb Rb Rb Rb Rb Sr Sr Sr Sr Sr Sr Sr Sr Rb Rb Rb Rb Rb Rb Rb Rb Sr Sr Sr Sr Sr Sr Sr Rb, ×1, 39.35, +20.5
Rb Sr Sr Rb Rb Rb Rb Rb Sr Sr Sr Sr Rb Sr Sr Sr Rb Rb Rb Rb Rb Rb Rb Rb Sr Sr Sr Sr Sr Sr Rb Sr, ×1, 38.46, +27.3
Rb Sr Rb Rb Sr Rb Rb Rb Sr Sr Sr Sr Rb Sr Sr Sr Rb Rb Rb Rb Rb Rb Rb Rb Sr Sr Sr Rb Sr Sr Sr Sr, ×1, 38.72, +41.0
Rb Rb Rb Rb Rb Rb Rb Rb Sr Sr Sr Sr Sr Sr Rb Sr Rb Sr Rb Rb Rb Rb Rb Rb Sr Sr Sr Sr Sr Sr Sr Sr, ×1, 38.85, +23.3
Rb Sr Sr Rb Rb Rb Rb Rb Sr Sr Sr Sr Rb Sr Sr Sr Rb Rb Rb Rb Rb Rb Rb Rb Sr Sr Sr Sr Sr Rb Sr Sr, ×1, 38.74, +35.1, left the framework
Rb Sr Sr Rb Rb Rb Rb Rb Sr Sr Sr Sr Sr Sr Rb Rb Rb Rb Rb Rb Rb Rb Rb Rb Sr Sr Sr Sr Sr Sr Sr Sr, ×1, 39.48, +41.1
Rb Rb Sr Rb Rb Rb Rb Rb Sr Sr Sr Sr Rb Sr Sr Sr Rb Rb Rb Rb Rb Rb Rb Rb Sr Sr Sr Sr Sr Sr Sr Sr, ×1, 39.09, +23.3
Rb Rb Rb Rb Rb Rb Sr Rb Sr Sr Sr Sr Sr Sr Sr Sr Rb Rb Rb Rb Rb Rb Rb Rb Sr Sr Sr Sr Rb Sr Sr Sr, ×1, 39.47, +33.1

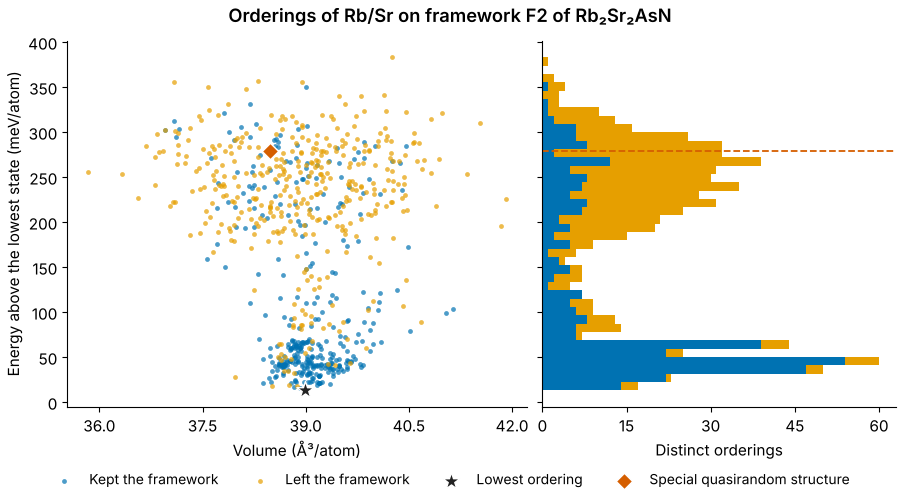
A sample of 733 orderings of Rb/Sr in the 48-atom cell of framework F2, weighted towards low energies, lies from +13.2 to +383.0 meV/atom once relaxed. The special quasirandom structure lies at +279.0. In 391 the atoms left the framework.
